# Carrier masses and polarons: Li4MgN2O8, polymorph F1

The bands are VASP's, in r²SCAN, with a Hubbard U where the polymorph has one.

The nominal charges in Li4MgN2O8 are Li +1, Mg +2, N +5 and O -2.

## Carrier masses and polarons of Li4MgN2O8 (F1)

The values are those of one ordering, F1-1, which stands for 88% of the polymorph at 300 K. The other orderings are left out, and so is the scattering by disorder.

### The bands

The cell, in Å, is the one relaxed in r²SCAN+rVV10, with 60 atoms. Tensors below are in its Cartesian frame, directions in square brackets are the nearest short multiples of its vectors, within 8°, and k-points are fractions of its reciprocal vectors.

```
    6.1530    -0.0001     0.0029
    0.0143     8.2799     0.0068
    1.5427     1.0803    11.1358
```

The density was found in r²SCAN without spin–orbit coupling, in VASP, with plane waves to 500 eV on a 4×3×3 mesh. rVV10, which serves the forces, is left out.

VASP printed these iterations, with the energy, its change and the residuals:

```
       N       E                     dE             d eps       ncg     rms          rms(c)
DAV:   1    -0.434978848585E+03   -0.43498E+03   -0.84507E+00 10184   0.186E+01    0.408E+00
DAV:   2    -0.434816987319E+03    0.16186E+00   -0.85724E-01 11080   0.647E+00    0.227E+00
DAV:   3    -0.434783988525E+03    0.32999E-01   -0.13127E-01 11288   0.159E+00    0.107E+00
DAV:   4    -0.434764191594E+03    0.19797E-01   -0.33636E-02 11200   0.943E-01    0.284E-01
DAV:   5    -0.434760304594E+03    0.38870E-02   -0.66623E-03 11456   0.491E-01    0.159E-01
DAV:   6    -0.434758843380E+03    0.14612E-02   -0.20813E-03 10368   0.202E-01    0.534E-02
DAV:   7    -0.434758648985E+03    0.19440E-03   -0.73207E-04  9608   0.917E-02    0.310E-02
DAV:   8    -0.434758602217E+03    0.46768E-04   -0.82243E-05  6360   0.444E-02    0.113E-02
DAV:   9    -0.434758605454E+03   -0.32372E-05   -0.27262E-05  5480   0.306E-02
   1 F= -.43475861E+03 E0= -.43475861E+03  d E =-.100104E-40
```

Transport needs the bands' slopes within a few kT of each edge, which a uniform mesh smooths over where a valley is narrow. So the levels were found on an 8×6×4 mesh, and its spacing was then halved, up to three times, wherever a band bends sharply near an edge. That gave 166 distinct k-points, 100 of them on the uniform mesh. 17 valence and 8 conduction bands come within 1.2 eV of the edges, and BoltzTraP2 fitted each by a Fourier series that reaches 91 Å in real space. The density, the levels and the fit took 5348 s on 16 CPUs (AMD EPYC).

These are the levels in eV that VASP returned at the 160 k-points that come nearest to either edge, with the nearest first. V1 is the highest valence level and C1 the lowest conduction level.

| k | V3 | V2 | V1 | C1 | C2 | C3 |
| --- | --- | --- | --- | --- | --- | --- |
| (0, 0, 0) | 2.1653 | 2.1716 | 2.3809 | 4.3086 | 4.4344 | 4.5086 |
| (0, 0, 0.125) | 2.1659 | 2.1716 | 2.3807 | 4.3087 | 4.4337 | 4.5097 |
| (0.062, 0, 0.25) | 2.1501 | 2.1893 | 2.3668 | 4.3077 | 4.4344 | 4.5142 |
| (0, 0, 0.25) | 2.1670 | 2.1716 | 2.3804 | 4.3090 | 4.4327 | 4.5114 |
| (0, 0, 0.375) | 2.1681 | 2.1716 | 2.3800 | 4.3092 | 4.4326 | 4.5116 |
| (0, 0, 0.5) | 2.1689 | 2.1715 | 2.3798 | 4.3093 | 4.4327 | 4.5113 |
| (0.062, 0, 0.375) | 2.1507 | 2.1899 | 2.3666 | 4.3088 | 4.4339 | 4.5151 |
| (0.062, 0, 0.125) | 2.1491 | 2.1890 | 2.3672 | 4.3090 | 4.4350 | 4.5113 |
| (0.062, 0.083, 0.25) | 2.1548 | 2.1772 | 2.3649 | 4.3099 | 4.4335 | 4.5170 |
| (0, 0.083, 0) | 2.1530 | 2.1821 | 2.3783 | 4.3109 | 4.4326 | 4.5118 |
| (0, 0.083, 0.125) | 2.1532 | 2.1826 | 2.3783 | 4.3109 | 4.4319 | 4.5129 |
| (0, 0.083, −0.125) | 2.1534 | 2.1821 | 2.3781 | 4.3113 | 4.4322 | 4.5129 |
| (0, 0.083, 0.25) | 2.1538 | 2.1832 | 2.3779 | 4.3111 | 4.4313 | 4.5144 |
| (0, 0.083, −0.25) | 2.1541 | 2.1823 | 2.3778 | 4.3116 | 4.4309 | 4.5146 |
| (0.062, −0.083, 0.25) | 2.1392 | 2.1982 | 2.3638 | 4.3106 | 4.4329 | 4.5177 |
| (0, 0.083, 0.375) | 2.1544 | 2.1835 | 2.3775 | 4.3113 | 4.4312 | 4.5143 |
| (0.062, 0.083, 0.375) | 2.1557 | 2.1778 | 2.3646 | 4.3109 | 4.4323 | 4.5180 |
| (0, 0.083, −0.375) | 2.1546 | 2.1828 | 2.3773 | 4.3117 | 4.4305 | 4.5149 |
| (0, 0.083, 0.5) | 2.1548 | 2.1833 | 2.3772 | 4.3115 | 4.4309 | 4.5142 |
| (0.062, 0.083, 0.125) | 2.1538 | 2.1769 | 2.3652 | 4.3116 | 4.4347 | 4.5142 |
| (0.062, −0.083, 0.125) | 2.1386 | 2.1980 | 2.3642 | 4.3116 | 4.4328 | 4.5149 |
| (0.062, −0.083, 0.375) | 2.1397 | 2.1988 | 2.3636 | 4.3119 | 4.4330 | 4.5182 |
| (0.062, 0, 0) | 2.1485 | 2.1891 | 2.3674 | 4.3121 | 4.4349 | 4.5096 |
| (0.125, 0, 0.25) | 2.1492 | 2.1957 | 2.3285 | 4.3133 | 4.4380 | 4.5158 |
| (0.062, 0.083, 0.5) | 2.1555 | 2.1782 | 2.3643 | 4.3139 | 4.4309 | 4.5170 |
| (0.062, −0.083, 0) | 2.1382 | 2.1982 | 2.3645 | 4.3143 | 4.4319 | 4.5131 |
| (0.062, 0.083, 0) | 2.1531 | 2.1770 | 2.3653 | 4.3147 | 4.4348 | 4.5127 |
| (0.062, 0, −0.125) | 2.1487 | 2.1897 | 2.3673 | 4.3154 | 4.4335 | 4.5103 |
| (0.062, 0, −0.25) | 2.1493 | 2.1903 | 2.3669 | 4.3167 | 4.4325 | 4.5115 |
| (0.062, −0.083, −0.125) | 2.1384 | 2.1987 | 2.3644 | 4.3172 | 4.4309 | 4.5137 |
| (0.062, 0.167, 0.25) | 2.1582 | 2.1699 | 2.3580 | 4.3173 | 4.4298 | 4.5258 |
| (0.062, −0.083, −0.375) | 2.1396 | 2.1999 | 2.3639 | 4.3174 | 4.4323 | 4.5148 |
| (0, 0.167, 0.125) | 2.1320 | 2.2008 | 2.3709 | 4.3176 | 4.4269 | 4.5223 |
| (0, 0.167, 0) | 2.1319 | 2.2004 | 2.3708 | 4.3179 | 4.4278 | 4.5210 |
| (0, 0.167, 0.25) | 2.1324 | 2.2012 | 2.3708 | 4.3177 | 4.4265 | 4.5235 |
| (0, 0.167, 0.375) | 2.1326 | 2.2015 | 2.3703 | 4.3178 | 4.4268 | 4.5229 |
| (0.062, 0.083, −0.125) | 2.1531 | 2.1774 | 2.3650 | 4.3178 | 4.4328 | 4.5134 |
| (0.062, 0.167, 0.375) | 2.1588 | 2.1701 | 2.3577 | 4.3178 | 4.4281 | 4.5263 |
| (0, 0.167, −0.125) | 2.1320 | 2.2003 | 2.3705 | 4.3182 | 4.4274 | 4.5216 |
| (0, 0.167, −0.25) | 2.1322 | 2.2006 | 2.3702 | 4.3188 | 4.4257 | 4.5234 |
| (0, 0.167, 0.5) | 2.1327 | 2.2013 | 2.3699 | 4.3184 | 4.4261 | 4.5228 |
| (0, 0.167, −0.375) | 2.1324 | 2.2010 | 2.3699 | 4.3188 | 4.4252 | 4.5237 |
| (0.062, −0.167, 0.25) | 2.1193 | 2.2089 | 2.3558 | 4.3185 | 4.4286 | 4.5265 |
| (0.062, −0.083, −0.25) | 2.1390 | 2.1995 | 2.3642 | 4.3185 | 4.4310 | 4.5146 |
| (0.062, −0.167, 0.125) | 2.1191 | 2.2086 | 2.3562 | 4.3189 | 4.4281 | 4.5242 |
| (0.062, 0.083, −0.25) | 2.1537 | 2.1778 | 2.3645 | 4.3190 | 4.4305 | 4.5149 |
| (0.062, 0.167, 0.125) | 2.1575 | 2.1696 | 2.3582 | 4.3190 | 4.4311 | 4.5234 |
| (0.062, −0.167, 0.375) | 2.1196 | 2.2095 | 2.3557 | 4.3199 | 4.4289 | 4.5267 |
| (0.125, 0, 0.5) | 2.1501 | 2.1972 | 2.3282 | 4.3201 | 4.4363 | 4.5194 |
| (0.062, 0.167, 0.5) | 2.1590 | 2.1699 | 2.3573 | 4.3203 | 4.4257 | 4.5256 |
| (0.062, −0.167, 0) | 2.1190 | 2.2088 | 2.3565 | 4.3209 | 4.4264 | 4.5227 |
| (0.062, 0.167, 0) | 2.1575 | 2.1695 | 2.3582 | 4.3217 | 4.4310 | 4.5217 |
| (0.062, −0.167, 0.5) | 2.1199 | 2.2102 | 2.3558 | 4.3219 | 4.4293 | 4.5246 |
| (0.125, 0, 0) | 2.1478 | 2.1955 | 2.3287 | 4.3228 | 4.4369 | 4.5106 |
| (0.062, −0.167, −0.125) | 2.1192 | 2.2094 | 2.3565 | 4.3233 | 4.4251 | 4.5233 |
| (0.062, 0.167, −0.375) | 2.1586 | 2.1696 | 2.3572 | 4.3236 | 4.4240 | 4.5250 |
| (0.125, 0.167, 0.25) | 2.1422 | 2.1757 | 2.3202 | 4.3237 | 4.4355 | 4.5273 |
| (0.062, −0.167, −0.375) | 2.1200 | 2.2104 | 2.3561 | 4.3237 | 4.4282 | 4.5234 |
| (0.062, 0.167, −0.125) | 2.1576 | 2.1693 | 2.3578 | 4.3243 | 4.4284 | 4.5222 |
| (0.062, −0.167, −0.25) | 2.1196 | 2.2101 | 2.3564 | 4.3245 | 4.4260 | 4.5238 |
| (0.125, −0.167, 0.25) | 2.1266 | 2.1996 | 2.3162 | 4.3248 | 4.4331 | 4.5298 |
| (0.062, 0.167, −0.25) | 2.1581 | 2.1694 | 2.3574 | 4.3252 | 4.4250 | 4.5239 |
| (0.125, 0.167, 0.5) | 2.1431 | 2.1765 | 2.3196 | 4.3280 | 4.4285 | 4.5311 |
| (0, 0.25, 0.375) | 2.1246 | 2.2251 | 2.3585 | 4.3282 | 4.4190 | 4.5360 |
| (0, 0.25, 0.25) | 2.1240 | 2.2250 | 2.3590 | 4.3283 | 4.4185 | 4.5375 |
| (0, 0.25, 0.125) | 2.1226 | 2.2247 | 2.3590 | 4.3284 | 4.4186 | 4.5363 |
| (0, 0.25, 0) | 2.1216 | 2.2245 | 2.3588 | 4.3286 | 4.4199 | 4.5341 |
| (0.062, 0.25, 0.375) | 2.1334 | 2.1981 | 2.3464 | 4.3289 | 4.4211 | 4.5391 |
| (0, 0.25, 0.5) | 2.1242 | 2.2252 | 2.3581 | 4.3290 | 4.4182 | 4.5356 |
| (0, 0.25, −0.125) | 2.1212 | 2.2245 | 2.3585 | 4.3291 | 4.4194 | 4.5343 |
| (0, 0.25, −0.375) | 2.1230 | 2.2251 | 2.3579 | 4.3298 | 4.4167 | 4.5368 |
| (0, 0.25, −0.25) | 2.1216 | 2.2247 | 2.3581 | 4.3298 | 4.4173 | 4.5364 |
| (0.125, 0, −0.25) | 2.1487 | 2.1971 | 2.3285 | 4.3304 | 4.4336 | 4.5150 |
| (0.062, 0.25, 0.125) | 2.1332 | 2.1976 | 2.3468 | 4.3304 | 4.4237 | 4.5373 |
| (0.062, −0.25, 0.25) | 2.1053 | 2.2251 | 2.3431 | 4.3307 | 4.4210 | 4.5392 |
| (0.125, −0.167, 0) | 2.1262 | 2.1996 | 2.3167 | 4.3308 | 4.4277 | 4.5241 |
| (0.125, −0.167, 0.5) | 2.1274 | 2.2013 | 2.3164 | 4.3310 | 4.4349 | 4.5296 |
| (0.062, −0.25, 0) | 2.1053 | 2.2250 | 2.3437 | 4.3314 | 4.4188 | 4.5364 |
| (0.125, 0.167, 0) | 2.1398 | 2.1753 | 2.3201 | 4.3324 | 4.4358 | 4.5237 |
| (0.062, −0.25, 0.5) | 2.1072 | 2.2261 | 2.3432 | 4.3328 | 4.4218 | 4.5372 |
| (0.062, 0.25, −0.375) | 2.1329 | 2.1981 | 2.3458 | 4.3337 | 4.4158 | 4.5383 |
| (0.062, −0.25, −0.25) | 2.1070 | 2.2259 | 2.3439 | 4.3341 | 4.4179 | 4.5383 |
| (0.062, 0.25, −0.125) | 2.1329 | 2.1977 | 2.3462 | 4.3343 | 4.4205 | 4.5353 |
| (0.125, −0.167, −0.25) | 2.1271 | 2.2014 | 2.3168 | 4.3376 | 4.4285 | 4.5267 |
| (0.125, 0.167, −0.25) | 2.1407 | 2.1759 | 2.3196 | 4.3378 | 4.4266 | 4.5280 |
| (0, 0.333, 0) | 2.1112 | 2.2505 | 2.3428 | 4.3421 | 4.4093 | 4.5485 |
| (0, 0.333, 0.25) | 2.1145 | 2.2508 | 2.3432 | 4.3422 | 4.4071 | 4.5542 |
| (0, 0.333, 0.5) | 2.1150 | 2.2511 | 2.3424 | 4.3423 | 4.4077 | 4.5504 |
| (0.25, 0, 0.25) | 2.1357 | 2.1724 | 2.1985 | 4.3438 | 4.4485 | 4.5063 |
| (0, 0.333, −0.25) | 2.1116 | 2.2509 | 2.3421 | 4.3440 | 4.4057 | 4.5519 |
| (0.25, 0, 0.5) | 2.1374 | 2.1742 | 2.1991 | 4.3515 | 4.4470 | 4.5166 |
| (0.125, 0.333, 0.5) | 2.1270 | 2.1759 | 2.2936 | 4.3520 | 4.4142 | 4.5585 |
| (0.125, 0.333, 0.25) | 2.1273 | 2.1756 | 2.2944 | 4.3522 | 4.4207 | 4.5592 |
| (0.125, −0.333, 0) | 2.0799 | 2.2173 | 2.2843 | 4.3537 | 4.4123 | 4.5559 |
| (0.125, −0.333, 0.25) | 2.0804 | 2.2176 | 2.2838 | 4.3542 | 4.4177 | 4.5587 |
| (0.125, 0.333, 0) | 2.1268 | 2.1756 | 2.2940 | 4.3553 | 4.4199 | 4.5537 |
| (0.25, 0.167, 0.25) | 2.1245 | 2.1722 | 2.1917 | 4.3556 | 4.4520 | 4.5183 |
| (0.25, −0.167, 0.25) | 2.1260 | 2.1538 | 2.1832 | 4.3556 | 4.4466 | 4.5193 |
| (0.125, −0.333, 0.5) | 2.0821 | 2.2183 | 2.2840 | 4.3561 | 4.4187 | 4.5578 |
| (0.125, −0.333, −0.25) | 2.0821 | 2.2182 | 2.2846 | 4.3570 | 4.4105 | 4.5598 |
| (0.125, 0.333, −0.25) | 2.1264 | 2.1760 | 2.2934 | 4.3576 | 4.4086 | 4.5586 |
| (0.25, 0.167, 0.5) | 2.1262 | 2.1732 | 2.1915 | 4.3590 | 4.4417 | 4.5274 |
| (0.25, 0, 0) | 2.1345 | 2.1721 | 2.1982 | 4.3628 | 4.4448 | 4.5036 |
| (0.25, −0.167, 0.5) | 2.1274 | 2.1555 | 2.1838 | 4.3644 | 4.4516 | 4.5282 |
| (0, 0.5, 0) | 2.0858 | 2.2960 | 2.3059 | 4.3647 | 4.3898 | 4.5662 |
| (0, 0.5, 0.5) | 2.0912 | 2.2961 | 2.3059 | 4.3651 | 4.3879 | 4.5711 |
| (0.25, −0.167, 0) | 2.1260 | 2.1537 | 2.1830 | 4.3688 | 4.4374 | 4.5159 |
| (0.25, 0.167, 0) | 2.1231 | 2.1717 | 2.1915 | 4.3722 | 4.4491 | 4.5164 |
| (0.25, 0, −0.25) | 2.1364 | 2.1741 | 2.1987 | 4.3732 | 4.4410 | 4.5132 |
| (0, 0.5, 0.25) | 2.0897 | 2.2960 | 2.3059 | 4.3748 | 4.3771 | 4.5805 |
| (0.125, 0.5, 0) | 2.0891 | 2.2336 | 2.2571 | 4.3753 | 4.3989 | 4.5744 |
| (0.125, 0.5, 0.5) | 2.0939 | 2.2337 | 2.2575 | 4.3768 | 4.3983 | 4.5797 |
| (0.25, 0.167, −0.25) | 2.1249 | 2.1728 | 2.1912 | 4.3778 | 4.4362 | 4.5253 |
| (0.25, −0.167, −0.25) | 2.1272 | 2.1554 | 2.1837 | 4.3795 | 4.4408 | 4.5243 |
| (0.125, 0.5, −0.25) | 2.0902 | 2.2340 | 2.2571 | 4.3822 | 4.3855 | 4.5894 |
| (0.25, 0.333, 0.5) | 2.1071 | 2.1437 | 2.1667 | 4.3835 | 4.4356 | 4.5577 |
| (0.25, 0.333, 0.25) | 2.1059 | 2.1438 | 2.1676 | 4.3854 | 4.4465 | 4.5505 |
| (0.25, −0.333, 0.25) | 2.0890 | 2.1296 | 2.1469 | 4.3860 | 4.4405 | 4.5522 |
| (0.125, 0.5, 0.25) | 2.0930 | 2.2334 | 2.2576 | 4.3861 | 4.3927 | 4.5831 |
| (0.25, −0.333, 0) | 2.0911 | 2.1302 | 2.1460 | 4.3880 | 4.4292 | 4.5492 |
| (0.25, −0.333, 0.5) | 2.0892 | 2.1307 | 2.1473 | 4.3907 | 4.4437 | 4.5589 |
| (0.25, 0.333, 0) | 2.1041 | 2.1429 | 2.1674 | 4.3913 | 4.4411 | 4.5491 |
| (0.25, 0.333, −0.25) | 2.1054 | 2.1428 | 2.1666 | 4.3920 | 4.4264 | 4.5563 |
| (0.25, −0.333, −0.25) | 2.0910 | 2.1313 | 2.1464 | 4.3937 | 4.4308 | 4.5560 |
| (0.375, 0, 0.25) | 2.0602 | 2.0992 | 2.1241 | 4.3962 | 4.4625 | 4.4919 |
| (0.375, 0, 0.5) | 2.0594 | 2.1023 | 2.1267 | 4.4010 | 4.4623 | 4.5009 |
| (0.25, 0.5, 0) | 2.0852 | 2.0898 | 2.1399 | 4.4054 | 4.4243 | 4.5833 |
| (0.375, −0.167, 0.25) | 2.0667 | 2.0855 | 2.1094 | 4.4066 | 4.4637 | 4.4998 |
| (0.375, 0.167, 0.5) | 2.0537 | 2.1003 | 2.1354 | 4.4081 | 4.4619 | 4.5105 |
| (0.25, 0.5, −0.25) | 2.0851 | 2.0901 | 2.1396 | 4.4087 | 4.4144 | 4.5912 |
| (0.375, 0.167, 0.25) | 2.0546 | 2.0980 | 2.1333 | 4.4089 | 4.4708 | 4.5033 |
| (0.25, 0.5, 0.5) | 2.0865 | 2.0907 | 2.1400 | 4.4094 | 4.4262 | 4.5929 |
| (0.375, −0.167, 0.5) | 2.0658 | 2.0888 | 2.1098 | 4.4149 | 4.4709 | 4.5108 |
| (0.25, 0.5, 0.25) | 2.0868 | 2.0899 | 2.1403 | 4.4154 | 4.4252 | 4.5845 |
| (0.375, 0, 0) | 2.0599 | 2.0995 | 2.1225 | 4.4211 | 4.4575 | 4.4920 |
| (0.375, −0.167, 0) | 2.0668 | 2.0856 | 2.1067 | 4.4243 | 4.4552 | 4.5020 |
| (0.375, 0, −0.25) | 2.0590 | 2.1024 | 2.1252 | 4.4295 | 4.4544 | 4.4997 |
| (0.375, 0.167, 0) | 2.0554 | 2.0979 | 2.1329 | 4.4299 | 4.4644 | 4.5009 |
| (0.375, 0.167, −0.25) | 2.0545 | 2.1002 | 2.1351 | 4.4313 | 4.4533 | 4.5076 |
| (0.375, 0.333, 0.5) | 2.0423 | 2.0938 | 2.1228 | 4.4319 | 4.4663 | 4.5345 |
| (0.375, −0.333, 0.25) | 2.0514 | 2.0637 | 2.0945 | 4.4339 | 4.4690 | 4.5241 |
| (0.375, −0.167, −0.25) | 2.0658 | 2.0888 | 2.1071 | 4.4358 | 4.4598 | 4.5111 |
| (0.375, 0.333, 0.25) | 2.0427 | 2.0928 | 2.1223 | 4.4361 | 4.4773 | 4.5273 |
| (0.375, −0.333, 0) | 2.0536 | 2.0634 | 2.0928 | 4.4375 | 4.4569 | 4.5267 |
| (0.375, −0.333, 0.5) | 2.0529 | 2.0663 | 2.0919 | 4.4403 | 4.4752 | 4.5346 |
| (0.375, 0.333, −0.25) | 2.0442 | 2.0933 | 2.1220 | 4.4407 | 4.4550 | 4.5302 |
| (0.375, 0.333, 0) | 2.0447 | 2.0922 | 2.1215 | 4.4426 | 4.4679 | 4.5234 |
| (0.375, −0.333, −0.25) | 2.0549 | 2.0661 | 2.0901 | 4.4452 | 4.4615 | 4.5360 |
| (0.375, 0.5, 0) | 2.0399 | 2.0838 | 2.0890 | 4.4481 | 4.4614 | 4.5499 |
| (0.375, 0.5, −0.25) | 2.0406 | 2.0835 | 2.0882 | 4.4499 | 4.4559 | 4.5547 |
| (0.375, 0.5, 0.5) | 2.0387 | 2.0858 | 2.0886 | 4.4553 | 4.4659 | 4.5548 |
| (0.5, 0, 0) | 2.0402 | 2.0633 | 2.0848 | 4.4567 | 4.4817 | 4.4991 |
| (0.375, 0.5, 0.25) | 2.0379 | 2.0862 | 2.0894 | 4.4570 | 4.4678 | 4.5479 |
| (0.5, 0, 0.25) | 2.0431 | 2.0629 | 2.0871 | 4.4570 | 4.4722 | 4.4874 |
| (0.5, 0, 0.5) | 2.0456 | 2.0630 | 2.0893 | 4.4620 | 4.4642 | 4.4751 |
| (0.5, 0.167, −0.25) | 2.0511 | 2.0613 | 2.0931 | 4.4620 | 4.4790 | 4.4910 |
| (0.5, 0.167, 0) | 2.0508 | 2.0591 | 2.0902 | 4.4633 | 4.4890 | 4.4987 |
| (0.5, 0.167, 0.25) | 2.0516 | 2.0607 | 2.0887 | 4.4698 | 4.4812 | 4.4958 |
| (0.5, 0.167, 0.5) | 2.0521 | 2.0629 | 2.0915 | 4.4699 | 4.4762 | 4.4812 |
| (0.5, 0.333, 0) | 2.0300 | 2.0707 | 2.0916 | 4.4782 | 4.4975 | 4.5058 |

BoltzTraP2 returned 2.3809 eV for the valence band's top and 4.3074 eV for the conduction band's bottom. Their difference is a gap of 1.927 eV, against 1.934 eV in the run that relaxed the cell, which had rVV10 and other settings. A semilocal gap is too narrow, and a hybrid functional widens it by mixing in exact exchange. In separate runs in our DFT code, the dielectric-dependent hybrid of r²SCAN made this state's gap 3.181 eV wider than r²SCAN did, so for transport the two sides were moved that much further apart. That matters only for carriers that heat excites across it, and leaves the masses as they are.

A series can swing between its points, so 24 further k-points beside the edges were calculated and kept out of the fit:

| k | V1 calculated | V1 fitted | C1 calculated | C1 fitted |
| --- | --- | --- | --- | --- |
| (−0.009, −0.007, 0.007) | 2.3806 | 2.3806 | 4.3087 | 4.3087 |
| (−0.007, 0.019, −0.039) | 2.3806 | 2.3806 | 4.3087 | 4.3087 |
| (0.024, −0.047, −0.024) | 2.3780 | 2.3779 | 4.3101 | 4.3100 |
| (0.044, 0.038, −0.102) | 2.3735 | 2.3736 | 4.3129 | 4.3129 |
| (−0.009, −0.007, 0.257) | 2.3801 | 2.3801 | 4.3098 | 4.3098 |
| (−0.007, 0.019, 0.211) | 2.3803 | 2.3802 | 4.3095 | 4.3095 |
| (0.024, −0.047, 0.226) | 2.3775 | 2.3774 | 4.3086 | 4.3087 |
| (0.044, 0.038, 0.148) | 2.3736 | 2.3734 | 4.3084 | 4.3084 |
| (−0.009, −0.007, −0.493) | 2.3796 | 2.3795 | 4.3093 | 4.3093 |
| (−0.007, 0.019, 0.461) | 2.3795 | 2.3796 | 4.3095 | 4.3095 |
| (0.024, −0.047, 0.476) | 2.3769 | 2.3770 | 4.3102 | 4.3102 |
| (0.044, 0.038, 0.398) | 2.3729 | 2.3728 | 4.3089 | 4.3090 |
| (−0.009, 0.159, 0.007) | 2.3713 | 2.3713 | 4.3171 | 4.3171 |
| (−0.007, 0.185, −0.039) | 2.3681 | 2.3681 | 4.3200 | 4.3200 |
| (0.024, 0.12, −0.024) | 2.3738 | 2.3738 | 4.3144 | 4.3143 |
| (0.044, 0.205, −0.102) | 2.3597 | 2.3593 | 4.3259 | 4.3259 |
| (−0.009, 0.159, 0.257) | 2.3711 | 2.3712 | 4.3175 | 4.3175 |
| (−0.007, 0.185, 0.211) | 2.3683 | 2.3683 | 4.3201 | 4.3202 |
| (0.024, 0.12, 0.226) | 2.3737 | 2.3737 | 4.3122 | 4.3123 |
| (0.044, 0.205, 0.148) | 2.3601 | 2.3597 | 4.3223 | 4.3223 |
| (0.116, −0.007, 0.257) | 2.3352 | 2.3355 | 4.3121 | 4.3120 |
| (0.119, 0.019, 0.211) | 2.3336 | 2.3337 | 4.3131 | 4.3130 |
| (0.149, −0.047, 0.226) | 2.3067 | 2.3051 | 4.3186 | 4.3191 |
| (0.169, 0.038, 0.148) | 2.2887 | 2.2845 | 4.3254 | 4.3263 |

Over all the bands, weighted by how near each level is to its edge, the root mean square miss is 1.3 meV. The series doesn't overshoot the calculated edges.

### Valleys and band edges

A valley is a minimum of a band's distance from the gap. Minima with a barrier of under 15 meV between them count as one valley, which is placed at a point of symmetry if it holds one, and its depth is that of its lowest point. These lie within 0.3 eV of their edge. Copies are those that symmetry makes, less any that are joined in that way, and more copies or bands hold more carriers at the same energy.

| Carriers | k | Depth (eV) | Copies | Bands |
| --- | --- | --- | --- | --- |
| holes | (0, 0, 0) | 0.000 | 1 | 1 |
| holes | (0, 0.5, 0.5) | 0.085 | 1 | 1 |
| holes | (−0.05, −0.167, −0.361) | 0.243 | 2 | 1 |
| electrons | (0, 0, 0) | 0.000 | 1 | 1 |
| electrons | (0, 0.5, 0.5) | 0.069 | 1 | 1 |
| electrons | (0.5, 0, 0.5) | 0.168 | 1 | 1 |
| electrons | (0.5, 0, 0.5) | 0.189 | 1 | 1 |
| electrons | (0, 0, 0) | 0.221 | 1 | 1 |
| electrons | (−0.367, 0, 0.222) | 0.286 | 2 | 1 |

The highest valence band is 0.30 eV wide among the calculated points, and the lowest conduction band 0.19 eV.

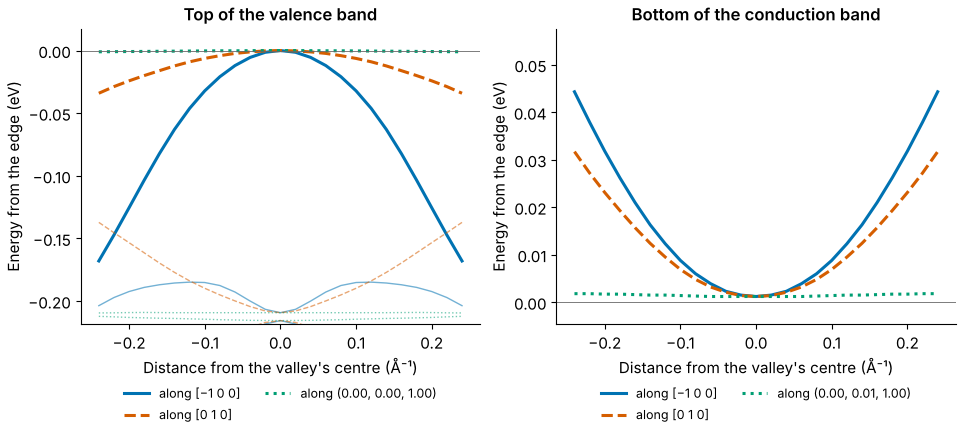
The interpolated bands of Li4MgN2O8 (F1) near each edge, in r²SCAN, along the three principal axes of that side's conductivity. Thick lines are the band at the edge, and thin ones any of the next three that come into view. The two panels have their own scales.

The band at the holes' edge, in eV from that edge, through k = (0, 0, 0):

| Distance (Å⁻¹) | Along [−1 0 0] | Along [0 1 0] | Along (0.00, 0.00, 1.00) |
| --- | --- | --- | --- |
| −0.24 | −0.1680 | −0.0341 | −0.0010 |
| −0.22 | −0.1473 | −0.0288 | −0.0009 |
| −0.20 | −0.1255 | −0.0242 | −0.0008 |
| −0.18 | −0.1035 | −0.0200 | −0.0007 |
| −0.16 | −0.0824 | −0.0161 | −0.0006 |
| −0.14 | −0.0630 | −0.0123 | −0.0005 |
| −0.12 | −0.0462 | −0.0090 | −0.0004 |
| −0.10 | −0.0322 | −0.0063 | −0.0003 |
| −0.08 | −0.0209 | −0.0041 | −0.0002 |
| −0.06 | −0.0120 | −0.0023 | −0.0002 |
| −0.04 | −0.0055 | −0.0011 | −0.0001 |
| −0.02 | −0.0014 | −0.0003 | 0.0000 |
| 0.00 | 0.0000 | 0.0000 | 0.0000 |
| 0.02 | −0.0014 | −0.0003 | 0.0000 |
| 0.04 | −0.0055 | −0.0011 | −0.0001 |
| 0.06 | −0.0120 | −0.0023 | −0.0002 |
| 0.08 | −0.0209 | −0.0041 | −0.0002 |
| 0.10 | −0.0322 | −0.0063 | −0.0003 |
| 0.12 | −0.0462 | −0.0090 | −0.0004 |
| 0.14 | −0.0630 | −0.0123 | −0.0005 |
| 0.16 | −0.0824 | −0.0161 | −0.0006 |
| 0.18 | −0.1035 | −0.0200 | −0.0007 |
| 0.20 | −0.1255 | −0.0242 | −0.0008 |
| 0.22 | −0.1473 | −0.0288 | −0.0009 |
| 0.24 | −0.1680 | −0.0341 | −0.0010 |

Its rise is its mean move away from the gap at ±0.04 Å⁻¹, and a parabola has m/mₑ = 3.81 eV Å² × k² over that rise. These masses are the fitted series' at this one point, and the next section's average over all the warm carriers. A rise that is smaller than the fit's miss of 1.3 meV gives only a rough one.

| Along | Rise (meV) | Mass (mₑ) |
| --- | --- | --- |
| [−1 0 0] | 5.50 | 1.1 |
| [0 1 0] | 1.10 | 5.5 |
| (0.00, 0.00, 1.00) | 0.10 | flat |

The band at the electrons' edge, in eV from that edge, through k = (0, 0, 0):

| Distance (Å⁻¹) | Along [−1 0 0] | Along [0 1 0] | Along (0.00, 0.01, 1.00) |
| --- | --- | --- | --- |
| −0.24 | 0.0443 | 0.0317 | 0.0018 |
| −0.22 | 0.0379 | 0.0272 | 0.0018 |
| −0.20 | 0.0318 | 0.0231 | 0.0017 |
| −0.18 | 0.0262 | 0.0193 | 0.0017 |
| −0.16 | 0.0210 | 0.0157 | 0.0016 |
| −0.14 | 0.0163 | 0.0124 | 0.0015 |
| −0.12 | 0.0123 | 0.0095 | 0.0015 |
| −0.10 | 0.0088 | 0.0069 | 0.0014 |
| −0.08 | 0.0060 | 0.0048 | 0.0013 |
| −0.06 | 0.0039 | 0.0032 | 0.0012 |
| −0.04 | 0.0023 | 0.0021 | 0.0012 |
| −0.02 | 0.0015 | 0.0014 | 0.0012 |
| 0.00 | 0.0012 | 0.0012 | 0.0012 |
| 0.02 | 0.0015 | 0.0014 | 0.0012 |
| 0.04 | 0.0023 | 0.0021 | 0.0012 |
| 0.06 | 0.0039 | 0.0032 | 0.0012 |
| 0.08 | 0.0060 | 0.0048 | 0.0013 |
| 0.10 | 0.0088 | 0.0069 | 0.0014 |
| 0.12 | 0.0123 | 0.0095 | 0.0015 |
| 0.14 | 0.0163 | 0.0124 | 0.0015 |
| 0.16 | 0.0210 | 0.0157 | 0.0016 |
| 0.18 | 0.0262 | 0.0193 | 0.0017 |
| 0.20 | 0.0318 | 0.0231 | 0.0017 |
| 0.22 | 0.0379 | 0.0272 | 0.0018 |
| 0.24 | 0.0443 | 0.0317 | 0.0018 |

Its rises and masses are found in the same way. A rise that is smaller than the fit's miss gives only a rough mass.

| Along | Rise (meV) | Mass (mₑ) |
| --- | --- | --- |
| [−1 0 0] | 1.10 | 5.5 |
| [0 1 0] | 0.90 | 6.8 |
| (0.00, 0.01, 1.00) | 0.00 | flat |

### Effective masses

The mass that counts for conduction averages over every valley and band that the carriers occupy. With one time τ between collisions, σ = ne²τ/m, so the calculated σ/τ and n give the tensor 1/m without any knowledge of τ.

For holes at 300 K, BoltzTraP2 returned these densities and conductivities, with σ/τ in 10¹⁶ S/(m s):

| Fermi level into the band (eV) | Holes per cm³ | xx | xy | xz | yy | yz | zz |
| --- | --- | --- | --- | --- | --- | --- | --- |
| −0.260 | 1.12×10¹⁶ | 0.0265 | −0.0005 | 0.0000 | 0.0045 | 0.0000 | 0.0000 |
| −0.240 | 2.43×10¹⁶ | 0.0574 | −0.0012 | 0.0000 | 0.0097 | 0.0000 | 0.0000 |
| −0.220 | 5.26×10¹⁶ | 0.1244 | −0.0025 | 0.0001 | 0.0211 | 0.0000 | 0.0000 |
| −0.200 | 1.14×10¹⁷ | 0.2697 | −0.0054 | 0.0001 | 0.0457 | 0.0000 | 0.0001 |
| −0.180 | 2.47×10¹⁷ | 0.5844 | −0.0118 | 0.0003 | 0.0989 | 0.0001 | 0.0001 |
| −0.160 | 5.36×10¹⁷ | 1.2661 | −0.0255 | 0.0006 | 0.2143 | 0.0001 | 0.0003 |
| −0.140 | 1.16×10¹⁸ | 2.7412 | −0.0553 | 0.0013 | 0.4640 | 0.0003 | 0.0006 |
| −0.120 | 2.51×10¹⁸ | 5.9272 | −0.1196 | 0.0027 | 1.0030 | 0.0006 | 0.0014 |
| −0.100 | 5.41×10¹⁸ | 12.7793 | −0.2580 | 0.0059 | 2.1615 | 0.0012 | 0.0029 |
| −0.080 | 1.16×10¹⁹ | 27.3850 | −0.5540 | 0.0126 | 4.6269 | 0.0026 | 0.0062 |
| −0.060 | 2.45×10¹⁹ | 57.9457 | −1.1770 | 0.0267 | 9.7681 | 0.0056 | 0.0131 |
| −0.040 | 5.06×10¹⁹ | 119.5780 | −2.4491 | 0.0549 | 20.0624 | 0.0116 | 0.0266 |
| −0.020 | 9.99×10¹⁹ | 235.7980 | −4.9066 | 0.1077 | 39.1855 | 0.0231 | 0.0511 |

Between those rows, the 1.0×10¹⁷ holes per cm³ of a net doping of 10¹⁷ have this σ/τ, in the same unit:

```
    0.236401    -0.004765     0.000109
   -0.004765     0.040021     0.000022
    0.000109     0.000022     0.000054
```

Dividing by ne²/mₑ = 0.2818, also in that unit, gives 1/m in 1/mₑ:

```
    0.83891    -0.01691     0.00039
   -0.01691     0.14202     0.00008
    0.00039     0.00008     0.00019
```

Its principal masses are 1.2 along [1 0 0], 7.1 along [0 1 0] and over 30 along (0.00, 0.00, 1.00). The conductivity mass of grains side by side is their harmonic mean, 3.06 mₑ. The Fermi level lies 0.203 eV from the edge, inside the gap, where one parabolic band of free electrons would hold 9.60×10¹⁵ per cm³. The density-of-states mass is therefore (1.00×10¹⁷/9.60×10¹⁵)^(2/3) = 4.77 mₑ.

With four different tenths of the k-points left out of the fit, though never the two at the edges, the conductivity mass is 3.054, 3.038, 3.050 and 3.048. Its largest change, 0.020 mₑ, is taken as the error from the sampling.

For electrons at 300 K, BoltzTraP2 returned these densities and conductivities, with σ/τ in 10¹⁶ S/(m s):

| Fermi level into the band (eV) | Electrons per cm³ | xx | xy | xz | yy | yz | zz |
| --- | --- | --- | --- | --- | --- | --- | --- |
| −0.280 | 1.16×10¹⁶ | 0.0059 | 0.0000 | 0.0000 | 0.0034 | 0.0000 | 0.0005 |
| −0.260 | 2.51×10¹⁶ | 0.0128 | −0.0001 | 0.0000 | 0.0074 | −0.0001 | 0.0011 |
| −0.240 | 5.45×10¹⁶ | 0.0278 | −0.0001 | 0.0000 | 0.0159 | −0.0001 | 0.0023 |
| −0.220 | 1.18×10¹⁷ | 0.0602 | −0.0003 | −0.0001 | 0.0346 | −0.0002 | 0.0050 |
| −0.200 | 2.56×10¹⁷ | 0.1306 | −0.0007 | −0.0001 | 0.0749 | −0.0005 | 0.0108 |
| −0.180 | 5.55×10¹⁷ | 0.2830 | −0.0015 | −0.0003 | 0.1624 | −0.0011 | 0.0235 |
| −0.160 | 1.20×10¹⁸ | 0.6130 | −0.0032 | −0.0005 | 0.3517 | −0.0024 | 0.0508 |
| −0.140 | 2.60×10¹⁸ | 1.3272 | −0.0070 | −0.0012 | 0.7613 | −0.0053 | 0.1100 |
| −0.120 | 5.63×10¹⁸ | 2.8696 | −0.0150 | −0.0025 | 1.6451 | −0.0114 | 0.2378 |
| −0.100 | 1.21×10¹⁹ | 6.1861 | −0.0324 | −0.0053 | 3.5425 | −0.0247 | 0.5122 |
| −0.080 | 2.60×10¹⁹ | 13.2524 | −0.0691 | −0.0108 | 7.5711 | −0.0532 | 1.0961 |
| −0.060 | 5.52×10¹⁹ | 28.0241 | −0.1450 | −0.0206 | 15.9303 | −0.1135 | 2.3123 |

Between those rows, the 1.0×10¹⁷ electrons per cm³ of a net doping of 10¹⁷ have this σ/τ, in the same unit:

```
    0.051022    -0.000268    -0.000045
   -0.000268     0.029277    -0.000203
   -0.000045    -0.000203     0.004229
```

Dividing by ne²/mₑ = 0.2818, also in that unit, gives 1/m in 1/mₑ:

```
    0.18106    -0.00095    -0.00016
   -0.00095     0.10389    -0.00072
   -0.00016    -0.00072     0.01501
```

Its principal masses are 5.5 along [1 0 0], 9.6 along [0 1 0] and over 30 along (0.00, 0.01, 1.00). The conductivity mass of grains side by side is their harmonic mean, 10.0 mₑ. The Fermi level lies 0.224 eV from the edge, inside the gap, where one parabolic band of free electrons would hold 4.28×10¹⁵ per cm³. The density-of-states mass is therefore (1.00×10¹⁷/4.28×10¹⁵)^(2/3) = 8.17 mₑ.

With four different tenths of the k-points left out of the fit, though never the two at the edges, the conductivity mass is 10.09, 10.01, 9.979 and 10.07. Its largest change, 0.084 mₑ, is taken as the error from the sampling. BoltzTraP2's four fits and sums, for both carriers, took 22 s on 4 CPUs (AMD EPYC).

Hotter carriers reach further from the edge, where a band is no longer a parabola and other valleys begin:

| Carriers | T (K) | Lightest | Middle | Heaviest | Conductivity mass | Density-of-states mass |
| --- | --- | --- | --- | --- | --- | --- |
| holes | 300 | 1.19 | 7.06 | over 30 | 3.06 | 4.77 |
| holes | 600 | 1.42 | 9.35 | over 30 | 3.70 | 4.19 |
| holes | 900 | 2.02 | 12.7 | over 30 | 5.22 | 4.35 |
| electrons | 300 | 5.52 | 9.63 | over 30 | 10.0 | 8.17 |
| electrons | 600 | 7.59 | 17.7 | over 30 | 15.2 | 7.52 |
| electrons | 900 | 10.5 | 27.6 | over 30 | 21.7 | 7.33 |

### Polarons

A carrier in a polar crystal polarises the ions round it, and drags that cloud along. The coupling comes from the gap between the electronic permittivity ε∞ and the static one ε₀, which were calculated with the infrared response:

```
    2.353     0.006     0.001
    0.006     3.001    -0.008
    0.001    -0.008     3.100
```

```
    5.858    -0.066     0.005
   -0.066    10.329     0.079
    0.005     0.079     7.951
```

For long waves along x, y and z the longitudinal modes are the zeros of ε(ω), and each contributes a part of 1/ε∞ − 1/ε₀, here divided by three for the mean over the directions. The strongest are:

| Wave along | Energy (meV) | Frequency (THz) | Part of 1/ε∞ − 1/ε₀ |
| --- | --- | --- | --- |
| x | 77.8 | 18.80 | 0.0487 |
| y | 73.0 | 17.65 | 0.0305 |
| z | 81.1 | 19.60 | 0.0242 |
| z | 58.9 | 14.24 | 0.0164 |
| z | 185.4 | 44.83 | 0.0101 |
| y | 187.1 | 45.25 | 0.0097 |
| y | 68.1 | 16.46 | 0.0092 |
| z | 18.3 | 4.44 | 0.0062 |
| x | 6.6 | 1.59 | 0.0059 |
| x | 101.4 | 24.51 | 0.0052 |
| x | 18.0 | 4.36 | 0.0043 |
| y | 41.1 | 9.94 | 0.0037 |
| y | 25.6 | 6.19 | 0.0034 |
| x | 19.4 | 4.69 | 0.0033 |
| x | 43.2 | 10.44 | 0.0030 |
| y | 23.4 | 5.66 | 0.0029 |
| y | 41.8 | 10.10 | 0.0028 |
| y | 66.2 | 16.00 | 0.0024 |
| z | 14.9 | 3.61 | 0.0019 |
| z | 65.9 | 15.93 | 0.0018 |
| y | 22.4 | 5.41 | 0.0017 |
| y | 20.7 | 5.02 | 0.0014 |
| x | 69.2 | 16.73 | 0.0014 |
| y | 23.5 | 5.69 | 0.0012 |
| x | 13.3 | 3.21 | 0.0012 |
| x | 176.5 | 42.67 | 0.0012 |
| x | 45.3 | 10.96 | 0.0011 |
| y | 50.5 | 12.20 | 0.0010 |
| z | 178.0 | 43.04 | 0.0010 |

All of them add up to 0.2292. They are replaced by the one phonon that a slow carrier would absorb as often, which is 48.0 meV at 300 K.

For holes, with their conductivity mass at 300 K, Fröhlich's coupling is α = (1/ε∞ − 1/ε₀) √(m Ry/ħω) = 0.2292 × √(3.06 × 13.606/0.0480) = 6.75. Feynman's model ties the carrier by a spring to a second particle that stands for the cloud, and chooses its two frequencies v and w, in units of ω, to make the energy least. At 0 K they are 5.46 and 1.67, which binds the polaron by 372 meV. At 300 K the free energy is least for 8.76 and 2.26. The length √(ħ/mω) is 7.2 Å, so the radius is 7.2 × √(3v/(2(v² − w²))) = 3.1 Å. That is under 5 Å, no more than a few bonds, so the continuum fails: its binding isn't to be believed, and its mass and mobility aren't given. Such a carrier is likely to trap itself on one site and move by hopping.

For electrons, with their conductivity mass at 300 K, Fröhlich's coupling is α = (1/ε∞ − 1/ε₀) √(m Ry/ħω) = 0.2292 × √(10.0 × 13.606/0.0480) = 12.20. Feynman's model ties the carrier by a spring to a second particle that stands for the cloud, and chooses its two frequencies v and w, in units of ω, to make the energy least. At 0 K they are 19.34 and 1.12, which binds the polaron by 896 meV. At 300 K the free energy is least for 22.34 and 1.43. The length √(ħ/mω) is 4.0 Å, so the radius is 4.0 × √(3v/(2(v² − w²))) = 1.0 Å. That is under 5 Å, no more than a few bonds, so the continuum fails: its binding isn't to be believed, and its mass and mobility aren't given. Such a carrier is likely to trap itself on one site and move by hopping.

| Carriers | T (K) | Phonon (meV) | α | v | w | Radius (Å) |
| --- | --- | --- | --- | --- | --- | --- |
| holes | 300 | 48.0 | 6.75 | 8.76 | 2.26 | 3.1 |
| holes | 600 | 52.5 | 6.45 | 11.27 | 4.46 | 2.7 |
| holes | 900 | 53.4 | 6.40 | 14.47 | 7.03 | 2.5 |
| electrons | 300 | 48.0 | 12.20 | 22.34 | 1.43 | 1.0 |
| electrons | 600 | 52.5 | 11.67 | 22.60 | 2.64 | 0.99 |
| electrons | 900 | 53.4 | 11.57 | 24.71 | 4.52 | 0.95 |

The model takes one round, parabolic band, with its mass at 300 K in every row, and one phonon, and leaves out the short-range pull of the lattice, which can trap a carrier even where the radius is large.

### The undoped crystal, and its dopants

A band holds carriers as N = 2(m kT/2πħ²)^(3/2) levels at its edge would, with m the density-of-states mass above. Heat then excites nᵢ = √(N_c N_v) exp(−E_g/2kT) of each kind. The gap is 1.927 + 3.181 = 5.108 eV, with the correction from the dielectric-dependent hybrid of r²SCAN, and is kept at its value for atoms at rest. Hybrids differ in how much exact exchange they mix in, and so in the gap. In the calculation of this polymorph's optics, HSE06 widens it by 3.188 − 1.934 = 1.254 eV. That would multiply nᵢ at 300 K by exp((3.181 − 1.254) eV/2kT), which is about 1.5×10¹⁶, and shows how uncertain nᵢ is.

| T (K) | N_c (per cm³) | N_v (per cm³) | E_g/2kT | nᵢ (per cm³) | Fermi level above the valence top (eV) |
| --- | --- | --- | --- | --- | --- |
| 300 | 5.86×10²⁰ | 2.61×10²⁰ | 98.78 | 4.91×10⁻²³ | 2.543 |
| 600 | 1.46×10²¹ | 6.08×10²⁰ | 49.39 | 0.334 | 2.531 |
| 900 | 2.59×10²¹ | 1.18×10²¹ | 32.93 | 8.76×10⁶ | 2.523 |

A singly charged acceptor that kept the band's shape would hold one of its holes as a hydrogen atom does. With the mean static permittivity of 8.046, it is bound by 13.606 eV × 3.06/8.046² = 643 meV, at a radius of 0.529 Å × 8.046/3.06 = 1.4 Å. That is under 5 Å, too small for this picture, so the real level depends on the dopant and is likely to be deep.

A singly charged donor that kept the band's shape would hold one of its electrons as a hydrogen atom does. With the mean static permittivity of 8.046, it is bound by 13.606 eV × 10.0/8.046² = 2100 meV, at a radius of 0.529 Å × 8.046/10.0 = 0.43 Å. That is under 5 Å, too small for this picture, so the real level depends on the dopant and is likely to be deep.

### Limits

A mass's error bar is its largest change when a tenth of the k-points is left out of the fit. That covers the sampling alone, and not the functional or the model. Two of the electrons' bands meet within 0.1 eV of the edge. The series rounds such a crossing, which can move the mass by more than its error bar. No Boltzmann mobility is given for holes. The holes' conductivity mass is over 3 electron masses, so they would go only about an atomic spacing between collisions, and band transport doesn't describe them. No Boltzmann mobility is given for electrons. The electrons' conductivity mass is over 3 electron masses, so they would go only about an atomic spacing between collisions, and band transport doesn't describe them. Whether the crystal can be doped is a question for its defects.
